# The orderings of Zr2Ti2Mn3Fe2Sn3F44 on framework F4

The nominal charges in Zr2Ti2Mn3Fe2Sn3F44 are Zr +4, Ti +4, Mn +4, Fe +2, Sn +4 and F -1. This lists ways in which its elements can be arranged on one framework, each relaxed, atoms and cell together. These energies come from a learned interatomic potential, not from DFT, and are for static structures at zero pressure.

Framework F4 was taken from state S3535. In its cell of 56 atoms, Ti, Mn, Fe, Zr and Sn share sites, which gives 1663200 arrangements. With the shared sites taken as alike it has space group P1, and 1 symmetry operations map the cell on itself. 1230 distinct ones were relaxed. A lattice cluster expansion proposed most of them, by importance sampling, but every energy is the potential's own. In 672 the atoms left the framework as they relaxed.

The mean cell, in Å and degrees: a 7.708, b 7.937, c 13.680, α 94.5, β 88.8, γ 85.8
Its other atoms, in fractional coordinates:
F 0.522 0.523 0.068
F 0.517 0.181 0.628
F 0.022 0.022 0.376
F 0.480 0.856 0.618
F 0.390 0.660 0.430
F 0.911 0.142 0.847
F 0.758 0.341 0.142
F 0.281 0.507 0.936
F 0.984 0.390 0.271
F 0.523 0.267 0.940
F 0.305 0.403 0.535
F 0.060 0.317 0.006
F 0.389 0.636 0.709
F 0.119 0.701 0.302
F 0.507 0.704 0.885
F 0.975 0.675 0.666
F 0.889 0.816 0.951
F 0.064 0.762 0.497
F 0.009 0.476 0.835
F 0.606 0.475 0.560
F 0.658 0.443 0.341
F 0.264 0.335 0.741
F 0.646 0.096 0.246
F 0.797 0.777 0.215
F 0.773 0.968 0.557
F 0.431 0.197 0.123
F 0.595 0.409 0.777
F 0.109 0.134 0.142
F 0.549 0.970 0.791
F 0.765 0.489 0.941
F 0.316 0.985 0.483
F 0.624 0.871 0.392
F 0.955 0.261 0.668
F 0.496 0.887 0.115
F 0.504 0.645 0.237
F 0.966 0.591 0.086
F 0.197 0.039 0.756
F 0.555 0.193 0.445
F 0.189 0.810 0.051
F 0.350 0.935 0.288
F 0.313 0.027 0.937
F 0.169 0.766 0.840
F 0.363 0.364 0.313
F 0.244 0.458 0.154
The shared sites:
1 0.033 0.641 0.951
2 0.371 0.860 0.791
3 0.049 0.246 0.781
4 0.595 0.873 0.250
5 0.170 0.847 0.398
6 0.458 0.410 0.666
7 0.005 0.387 0.147
8 0.481 0.429 0.436
9 0.292 0.018 0.073
10 0.560 0.988 0.524
11 0.500 0.402 0.192
12 0.531 0.477 0.927

Each line gives the elements on the shared sites in that order, the space group before relaxing if it isn't P1, the number of arrangements that symmetry makes the same as this one, the relaxed volume in Å³/atom, and the energy in meV per atom above the lowest state of Zr2Ti2Mn3Fe2Sn3F44 that the search found. These are the 100 lowest of the 1230, in no order.

Sn Mn Mn Ti Sn Fe Fe Zr Mn Sn Zr Ti, ×1, 13.84, +66.6, left the framework
Sn Mn Mn Fe Sn Zr Fe Ti Ti Sn Zr Mn, ×1, 13.88, +65.3, left the framework
Mn Mn Ti Fe Ti Fe Sn Zr Mn Sn Zr Sn, ×1, 14.50, +75.8
Sn Fe Mn Sn Ti Sn Ti Zr Fe Mn Zr Mn, ×1, 13.75, +51.9, left the framework
Zr Sn Mn Ti Mn Zr Fe Ti Mn Sn Sn Fe, ×1, 14.64, +68.6
Mn Mn Ti Fe Ti Sn Sn Zr Fe Sn Zr Mn, ×1, 15.35, +73.7, left the framework
Mn Sn Fe Ti Mn Zr Fe Sn Mn Zr Sn Ti, ×1, 15.40, +71.2, left the framework
Sn Mn Mn Ti Ti Fe Mn Zr Fe Sn Zr Sn, ×1, 13.88, +45.6, left the framework
Fe Mn Ti Mn Ti Fe Zr Mn Sn Sn Zr Sn, ×1, 14.33, +73.4
Zr Fe Mn Ti Ti Zr Sn Fe Mn Sn Sn Mn, ×1, 13.86, +53.9, left the framework
Sn Zr Sn Zr Mn Fe Mn Sn Ti Fe Ti Mn, ×1, 14.70, +73.2, left the framework
Fe Mn Zr Sn Ti Fe Sn Sn Mn Ti Zr Mn, ×1, 15.20, +75.4, left the framework
Mn Mn Ti Zr Ti Sn Sn Fe Fe Sn Zr Mn, ×1, 15.13, +75.0, left the framework
Zr Sn Mn Sn Ti Fe Sn Mn Ti Mn Zr Fe, ×1, 14.75, +64.6
Mn Mn Mn Ti Ti Fe Fe Zr Sn Sn Zr Sn, ×1, 14.09, +68.4, left the framework
Mn Mn Ti Fe Ti Mn Sn Zr Fe Sn Zr Sn, ×1, 14.16, +74.7, left the framework
Sn Mn Mn Ti Sn Fe Ti Zr Fe Sn Zr Mn, ×1, 13.85, +52.7, left the framework
Zr Fe Mn Ti Sn Zr Fe Ti Mn Sn Sn Mn, ×1, 13.98, +63.5, left the framework
Mn Sn Ti Zr Sn Zr Fe Mn Ti Sn Fe Mn, ×1, 14.36, +73.8, left the framework
Sn Mn Mn Ti Ti Fe Sn Zr Fe Sn Zr Mn, ×1, 13.99, +42.0, left the framework
Fe Mn Mn Mn Ti Sn Sn Ti Sn Zr Fe Zr, ×1, 13.88, +69.2, left the framework
Sn Mn Mn Sn Ti Fe Zr Zr Fe Ti Sn Mn, ×1, 14.15, +53.8, left the framework
Sn Fe Mn Ti Sn Fe Sn Zr Mn Ti Zr Mn, ×1, 14.04, +57.2, left the framework
Sn Mn Mn Fe Ti Fe Sn Zr Sn Ti Zr Mn, ×1, 13.45, +75.0, left the framework
Ti Fe Mn Ti Sn Fe Sn Zr Mn Sn Zr Mn, ×1, 13.88, +61.1, left the framework
Zr Fe Mn Ti Sn Zr Sn Sn Mn Ti Fe Mn, ×1, 14.17, +55.5, left the framework
Sn Mn Mn Zr Ti Fe Sn Zr Fe Ti Sn Mn, ×1, 14.14, +55.5, left the framework
Sn Mn Mn Ti Ti Fe Sn Zr Fe Mn Zr Sn, ×1, 13.97, +73.5, left the framework
Zr Mn Mn Mn Ti Fe Zr Ti Sn Sn Fe Sn, ×1, 14.05, +71.9, left the framework
Sn Mn Mn Ti Ti Zr Fe Mn Fe Sn Zr Sn, ×1, 14.23, +61.3, left the framework
Sn Mn Mn Sn Ti Fe Mn Zr Fe Ti Zr Sn, ×1, 14.24, +69.6, left the framework
Zr Mn Mn Ti Ti Zr Sn Sn Fe Sn Fe Mn, ×1, 14.33, +47.9, left the framework
Sn Mn Mn Ti Sn Sn Ti Zr Fe Fe Zr Mn, ×1, 13.83, +51.0, left the framework
Zr Mn Mn Sn Ti Fe Sn Zr Fe Ti Sn Mn, ×1, 14.12, +55.1, left the framework
Sn Mn Mn Mn Ti Fe Sn Zr Fe Ti Zr Sn, ×1, 14.15, +73.4, left the framework
Sn Mn Mn Mn Ti Fe Sn Zr Fe Sn Zr Ti, ×1, 14.25, +68.2, left the framework
Sn Mn Mn Ti Ti Sn Sn Zr Fe Fe Zr Mn, ×1, 13.88, +44.3, left the framework
Zr Mn Mn Ti Sn Zr Ti Sn Fe Sn Fe Mn, ×1, 14.17, +72.9, left the framework
Mn Sn Zr Mn Ti Zr Mn Fe Fe Sn Ti Sn, ×1, 15.88, +65.9, left the framework
Sn Mn Mn Sn Ti Fe Sn Zr Fe Ti Zr Mn, ×1, 14.18, +42.9, left the framework
Zr Fe Mn Sn Ti Zr Sn Ti Mn Sn Fe Mn, ×1, 14.29, +52.1, left the framework
Fe Sn Zr Mn Mn Zr Mn Sn Fe Sn Ti Ti, ×1, 15.40, +62.4, left the framework
Sn Mn Mn Sn Sn Fe Ti Zr Fe Ti Zr Mn, ×1, 14.06, +53.2, left the framework
Sn Mn Mn Fe Ti Fe Sn Zr Mn Sn Zr Ti, ×1, 14.29, +74.9, left the framework
Fe Mn Ti Sn Ti Fe Sn Zr Mn Sn Zr Mn, ×1, 14.68, +75.1, left the framework
Zr Mn Mn Ti Sn Zr Ti Fe Fe Sn Mn Sn, ×1, 14.28, +57.6, left the framework
Sn Mn Mn Ti Ti Fe Fe Zr Mn Sn Zr Sn, ×1, 13.89, +50.3, left the framework
Sn Mn Ti Sn Ti Fe Sn Zr Fe Mn Zr Mn, ×1, 14.61, +75.3
Mn Sn Ti Mn Ti Mn Sn Zr Fe Sn Zr Fe, ×1, 14.73, +65.8, left the framework
Sn Mn Mn Fe Ti Ti Sn Zr Fe Sn Zr Mn, ×1, 13.99, +57.6, left the framework
Mn Mn Ti Mn Ti Fe Zr Sn Fe Sn Zr Sn, ×1, 14.56, +73.8
Sn Mn Mn Fe Ti Fe Zr Sn Sn Ti Zr Mn, ×1, 13.60, +75.8, left the framework
Sn Mn Mn Ti Sn Fe Mn Zr Fe Sn Zr Ti, ×1, 13.96, +60.3, left the framework
Mn Fe Ti Sn Ti Fe Sn Zr Mn Sn Zr Mn, ×1, 14.46, +71.7, left the framework
Zr Mn Mn Ti Ti Zr Sn Fe Fe Sn Sn Mn, ×1, 14.00, +54.1, left the framework
Zr Fe Mn Ti Sn Zr Sn Fe Mn Sn Mn Ti, ×1, 14.08, +60.4, left the framework
Sn Fe Mn Ti Ti Fe Mn Zr Mn Sn Zr Sn, ×1, 13.81, +46.8, left the framework
Sn Mn Mn Sn Ti Fe Fe Zr Sn Ti Zr Mn, ×1, 14.15, +50.0, left the framework
Sn Mn Mn Ti Ti Mn Sn Zr Fe Sn Zr Fe, ×1, 13.87, +56.3, left the framework
Zr Fe Mn Sn Ti Zr Sn Sn Mn Ti Fe Mn, ×1, 14.13, +48.6, left the framework
Zr Mn Mn Ti Ti Zr Sn Fe Fe Sn Mn Sn, ×1, 14.18, +45.2, left the framework
Zr Fe Mn Mn Sn Zr Fe Ti Ti Sn Sn Mn, ×1, 14.06, +61.3, left the framework
Mn Sn Ti Fe Ti Mn Sn Zr Mn Sn Zr Fe, ×1, 14.45, +74.1, left the framework
Sn Fe Mn Sn Ti Ti Fe Zr Mn Sn Zr Mn, ×1, 13.91, +59.1, left the framework
Zr Mn Mn Ti Ti Zr Sn Fe Mn Sn Fe Sn, ×1, 13.87, +48.0, left the framework
Mn Sn Ti Sn Ti Fe Fe Zr Mn Sn Zr Mn, ×1, 14.94, +74.0, left the framework
Sn Fe Mn Ti Ti Zr Sn Sn Mn Zr Fe Mn, ×1, 14.33, +52.6, left the framework
Sn Mn Mn Ti Sn Fe Sn Zr Fe Ti Zr Mn, ×1, 14.03, +57.2, left the framework
Zr Fe Mn Ti Sn Zr Sn Ti Mn Sn Fe Mn, ×1, 14.19, +56.3, left the framework
Ti Mn Mn Ti Sn Fe Sn Zr Fe Sn Zr Mn, ×1, 13.79, +63.3, left the framework
Zr Fe Mn Ti Ti Zr Sn Sn Mn Mn Fe Sn, ×1, 14.41, +47.1, left the framework
Sn Mn Mn Ti Ti Fe Sn Zr Mn Sn Zr Fe, ×1, 14.05, +57.9, left the framework
Zr Mn Mn Ti Sn Zr Ti Fe Mn Sn Fe Sn, ×1, 14.02, +61.8, left the framework
Sn Fe Mn Ti Ti Fe Sn Zr Mn Sn Zr Mn, ×1, 13.95, +45.7, left the framework
Zr Ti Zr Ti Mn Sn Fe Mn Sn Sn Fe Mn, ×1, 14.16, +66.4, left the framework
Sn Mn Mn Ti Ti Fe Fe Zr Sn Sn Zr Mn, ×1, 13.90, +52.7, left the framework
Zr Fe Mn Ti Ti Zr Sn Sn Mn Sn Fe Mn, ×1, 14.21, +45.4, left the framework
Sn Fe Mn Sn Ti Mn Sn Zr Fe Ti Zr Mn, ×1, 14.11, +59.3, left the framework
Zr Mn Mn Ti Ti Zr Sn Sn Mn Sn Fe Fe, ×1, 14.19, +46.5, left the framework
Sn Mn Ti Mn Ti Fe Sn Zr Fe Sn Zr Mn, ×1, 14.59, +69.9
Sn Mn Mn Ti Ti Zr Zr Fe Mn Sn Fe Sn, ×1, 14.08, +72.8, left the framework
Sn Mn Mn Mn Ti Fe Ti Zr Fe Sn Zr Sn, ×1, 14.05, +73.3, left the framework
Sn Fe Mn Ti Ti Sn Sn Zr Fe Mn Zr Mn, ×1, 13.81, +53.5, left the framework
Mn Ti Sn Zr Mn Sn Fe Sn Ti Fe Zr Mn, ×1, 14.68, +71.5, left the framework
Sn Ti Sn Mn Mn Sn Ti Fe Fe Zr Mn Zr, ×1, 14.22, +65.1, left the framework
Zr Fe Mn Sn Ti Fe Sn Zr Mn Ti Sn Mn, ×1, 13.84, +68.5, left the framework
Mn Mn Mn Ti Ti Fe Sn Zr Fe Sn Zr Sn, ×1, 14.15, +49.3, left the framework
Sn Mn Mn Sn Ti Fe Fe Zr Mn Sn Zr Ti, ×1, 13.88, +63.9, left the framework
Zr Fe Mn Ti Sn Zr Ti Sn Mn Sn Fe Mn, ×1, 14.25, +58.6, left the framework
Zr Fe Mn Ti Ti Zr Mn Sn Mn Sn Fe Sn, ×1, 14.40, +49.8, left the framework
Sn Fe Mn Sn Ti Fe Sn Zr Mn Ti Zr Mn, ×1, 14.13, +48.3, left the framework
Sn Mn Mn Sn Ti Fe Sn Zr Mn Ti Zr Fe, ×1, 14.43, +61.7, left the framework
Fe Mn Mn Sn Ti Fe Sn Zr Mn Sn Zr Ti, ×1, 13.90, +57.3, left the framework
Zr Mn Mn Ti Sn Zr Ti Sn Fe Sn Mn Fe, ×1, 14.27, +70.3, left the framework
Ti Mn Mn Sn Sn Fe Sn Zr Fe Ti Zr Mn, ×1, 13.95, +63.8, left the framework
Zr Mn Sn Ti Ti Mn Sn Zr Mn Fe Fe Sn, ×1, 14.09, +75.1, left the framework
Mn Mn Fe Mn Sn Zr Fe Ti Ti Sn Sn Zr, ×1, 14.84, +68.7, left the framework
Sn Mn Mn Sn Ti Fe Ti Zr Fe Sn Zr Mn, ×1, 13.97, +43.2, left the framework
Zr Mn Mn Ti Ti Zr Sn Sn Fe Sn Mn Fe, ×1, 14.27, +54.6, left the framework
Sn Mn Mn Sn Ti Ti Sn Zr Fe Fe Zr Mn, ×1, 13.78, +50.3, left the framework

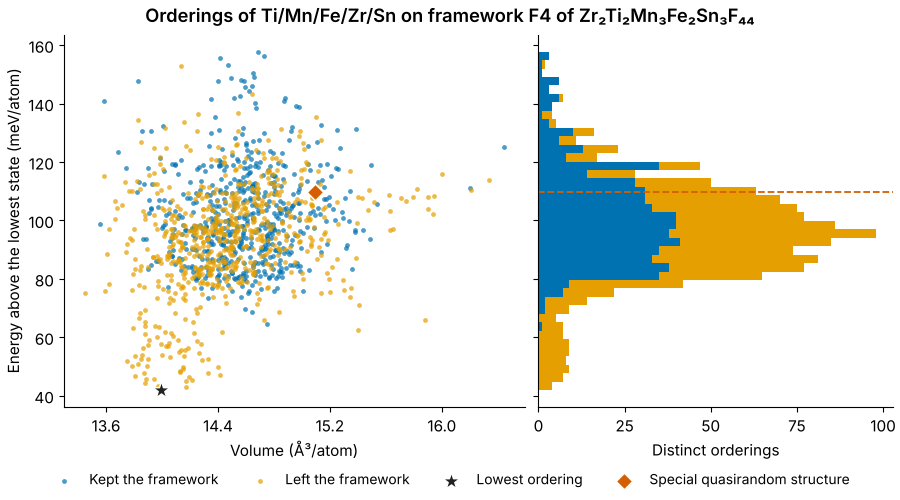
A sample of 1,230 orderings of Ti/Mn/Fe/Zr/Sn in the 56-atom cell of framework F4, weighted towards low energies, lies from +42.0 to +157.8 meV/atom once relaxed. The special quasirandom structure lies at +109.7. In 672 the atoms left the framework.
